# Powder patterns and thermal motion: Sc2Ti3Si3H30, polymorph S27

DFT here is VASP in r²SCAN+rVV10.

The nominal charges in Sc2Ti3Si3H30 are Sc +3, Ti +4, Si +4 and H -1.

The phonons here are calculated in the learned interatomic potential that was used for the structure search.

A powder pattern is how a laboratory would recognise the phase. The lines' places follow from the cell by Bragg's law, λ = 2d sin θ, and their strengths from the structure factor F = Σ f·exp(−2π² g·U·g)·exp(2πi g·r), summed over the atoms. Here g is the reciprocal vector of length 1/d, r an atom's place, U its tensor of mean square displacements, and f its scattering strength. For X-rays f starts at the atomic number and falls with sin θ/λ, and for neutrons it's a fixed length, which doesn't grow with the atomic number. Both come from standard tables for neutral, natural atoms. The wavelength is set to λ = 1.5406 Å (copper Kα₁) throughout.

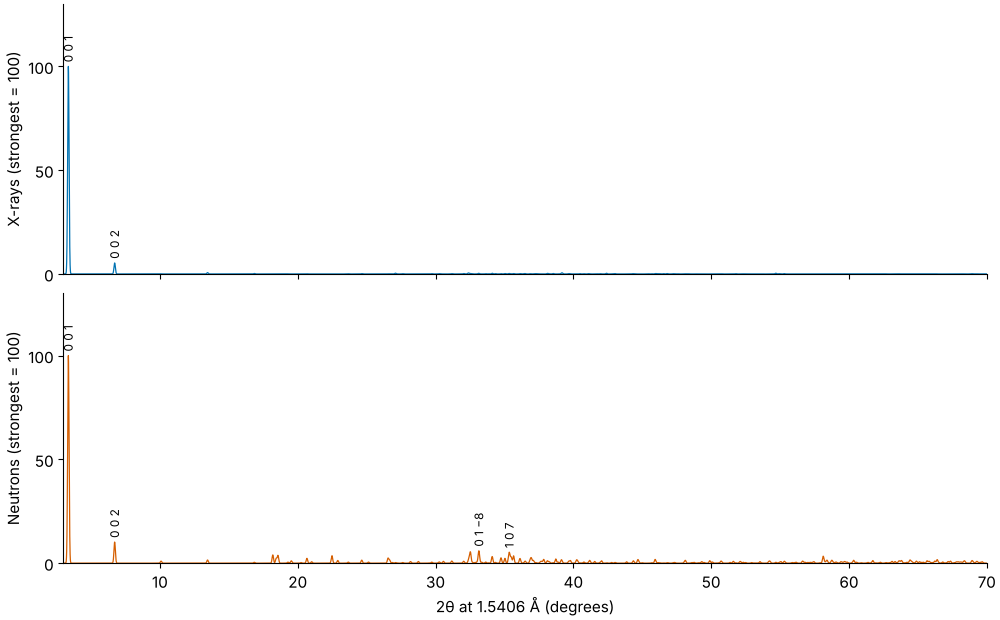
The calculated powder pattern of S27, for X-rays (top) and neutrons (bottom). Lines are given a full width of 0.12°, and some strong peaks are labelled, in the conventional cell of S27, by the reflection that adds the most at their top.

## Polymorph S27

DFT's static cell, in P1, has a = 3.356, b = 4.874 and c = 26.313 Å, with α = 88.9°, β = 88.3° and γ = 90.0°. No thermal expansion could be calculated for it, so that cell is used, and a warm sample's lines would shift.

Its harmonic phonons in the learned potential aren't all real as interpolated, so no thermal factors are applied, and the lines at high angles are too strong.

### The strongest X-ray line, worked through

For 0 0 1, d = 26.2973 Å, so 2θ = 3.36° and sin θ/λ = 0.0190 per Å. Each element's sum is over its atoms in the calculated cell of 38, and holds their phases.

| Element | f (electrons) | Sum, real part | Imaginary part |
| --- | --- | --- | --- |
| H | 0.99 | 0.926 | −4.419 |
| Si | 13.91 | −0.599 | 2.812 |
| Sc | 20.86 | −0.400 | 1.220 |
| Ti | 21.87 | −0.834 | 2.464 |

Adding f times each sum gives |F| = 119.0 electrons. The line's strength is |F|² times the number of equivalent reflections, 2, times the Lorentz and polarisation factor (1 + cos²2θ)/(sin²θ·cos θ) = 2328.0. Neutrons have the same form without the factor 1 + cos²2θ.

### Lines

From 2θ = 3.1° to 70°, 44 distinct reflections reach 1% of the strongest for X-rays or for neutrons. Reflections that overlap are listed apart.

| h k l | d (Å) | 2θ (°) | Equivalents | X-ray F (electrons) | X-ray strength (strongest = 100) | Neutron F (fm) | Neutron strength (strongest = 100) |
| --- | --- | --- | --- | --- | --- | --- | --- |
| 0 0 1 | 26.2973 | 3.36 | 2 | 119.0 | 100.0 | 35.6 | 100.0 |
| 0 0 2 | 13.1487 | 6.72 | 2 | 54.9 | 5.3 | 22.7 | 10.2 |
| 0 0 4 | 6.5743 | 13.46 | 2 | 38.1 | 0.6 | 17.5 | 1.5 |
| 0 1 0 | 4.8728 | 18.19 | 2 | 7.3 | 0.0 | 38.1 | 4.0 |
| 0 1 1 | 4.8078 | 18.44 | 2 | 5.3 | 0.0 | 29.0 | 2.2 |
| 0 1 −1 | 4.7748 | 18.57 | 2 | 2.8 | 0.0 | 37.4 | 3.7 |
| 0 1 −2 | 4.5408 | 19.53 | 2 | 9.9 | 0.0 | 21.7 | 1.1 |
| 0 1 3 | 4.2942 | 20.67 | 2 | 19.8 | 0.1 | 32.9 | 2.3 |
| 0 1 4 | 3.9512 | 22.48 | 2 | 19.5 | 0.1 | 44.5 | 3.6 |
| 0 1 −4 | 3.8793 | 22.91 | 2 | 5.8 | 0.0 | 27.2 | 1.3 |
| 0 1 5 | 3.6092 | 24.65 | 2 | 36.2 | 0.2 | 30.9 | 1.5 |
| 1 0 0 | 3.3541 | 26.55 | 2 | 24.1 | 0.1 | 42.5 | 2.4 |
| 1 0 1 | 3.3395 | 26.67 | 2 | 22.4 | 0.1 | 32.7 | 1.4 |
| 1 0 5 | 2.8664 | 31.18 | 2 | 43.5 | 0.1 | 32.4 | 1.0 |
| 1 1 1 | 2.7577 | 32.44 | 2 | 35.4 | 0.1 | 44.4 | 1.8 |
| 1 −1 1 | 2.7517 | 32.51 | 2 | 41.5 | 0.1 | 37.9 | 1.3 |
| 0 1 8 | 2.7497 | 32.54 | 2 | 24.8 | 0.0 | 65.8 | 3.9 |
| 0 1 −8 | 2.7011 | 33.14 | 2 | 25.6 | 0.0 | 78.5 | 5.3 |
| 1 0 −6 | 2.6267 | 34.11 | 2 | 55.4 | 0.2 | 52.3 | 2.2 |
| 1 1 4 | 2.5795 | 34.75 | 2 | 49.1 | 0.1 | 56.8 | 2.6 |
| 1 −1 4 | 2.5593 | 35.03 | 2 | 58.8 | 0.2 | 54.4 | 2.3 |
| 1 0 7 | 2.5393 | 35.32 | 2 | 51.6 | 0.2 | 64.5 | 3.2 |
| −1 1 4 | 2.5352 | 35.38 | 2 | 42.9 | 0.1 | 61.7 | 2.9 |
| 0 1 9 | 2.5274 | 35.49 | 2 | 30.2 | 0.1 | 60.1 | 2.8 |
| 1 1 −4 | 2.5157 | 35.66 | 2 | 58.5 | 0.2 | 68.2 | 3.5 |
| 0 1 −9 | 2.4850 | 36.12 | 2 | 45.7 | 0.1 | 49.4 | 1.8 |
| 0 2 0 | 2.4364 | 36.86 | 2 | 40.6 | 0.1 | 42.6 | 1.3 |
| 0 2 1 | 2.4303 | 36.96 | 2 | 11.6 | 0.0 | 51.6 | 1.9 |
| 0 2 −1 | 2.4217 | 37.09 | 2 | 25.5 | 0.0 | 42.7 | 1.3 |
| 1 1 6 | 2.3750 | 37.85 | 2 | 7.2 | 0.0 | 51.4 | 1.8 |
| 0 2 3 | 2.3591 | 38.12 | 2 | 76.4 | 0.3 | 41.1 | 1.1 |
| −1 1 6 | 2.3235 | 38.72 | 2 | 14.8 | 0.0 | 55.7 | 2.0 |
| 1 1 7 | 2.2639 | 39.79 | 2 | 35.1 | 0.1 | 44.5 | 1.2 |
| 1 −1 7 | 2.2401 | 40.23 | 2 | 31.7 | 0.0 | 46.1 | 1.3 |
| 0 2 6 | 2.1471 | 42.05 | 2 | 26.2 | 0.0 | 44.4 | 1.1 |
| 1 0 −10 | 2.0407 | 44.35 | 2 | 45.6 | 0.1 | 46.5 | 1.1 |
| 0 2 −7 | 2.0265 | 44.68 | 2 | 12.5 | 0.0 | 57.2 | 1.7 |
| 1 0 11 | 1.9743 | 45.93 | 2 | 45.3 | 0.1 | 54.9 | 1.5 |
| 0 2 9 | 1.8892 | 48.13 | 2 | 16.1 | 0.0 | 52.1 | 1.2 |
| 1 2 −5 | 1.8262 | 49.90 | 2 | 5.3 | 0.0 | 53.4 | 1.2 |
| 2 −1 0 | 1.5858 | 58.12 | 2 | 1.4 | 0.0 | 62.7 | 1.3 |
| 2 1 5 | 1.5327 | 60.34 | 2 | 19.9 | 0.0 | 61.0 | 1.1 |
| 1 1 −15 | 1.4573 | 63.82 | 2 | 25.0 | 0.0 | 61.4 | 1.1 |
| 0 3 −8 | 1.4452 | 64.42 | 2 | 35.2 | 0.0 | 69.7 | 1.4 |

## Limits

Texture, absorption, anomalous scattering and diffuse scattering are left out. The peaks' angles have no error bar, since the learned potential's relaxed structure is too far from DFT's for their lines to be compared. No thermal factors or expansion could be calculated for S27, since too many of its interpolated phonons in the learned potential are imaginary. Ordinary hydrogen gives neutrons a large incoherent background, and the deuteride's strengths would differ.
